# Band edges against the vacuum: K2Ca2Ge3F18, polymorph F3-1

The nominal charges in K2Ca2Ge3F18 are K +1, Ca +2, Ge +4 and F -1.

## Set-up

The slabs are cut from polymorph F3-1, as DFT relaxed it. The slabs are those of the surface energies, with the same indices.

A crystal's levels have no zero of their own, so a slab ties them to the vacuum. A thin slab's own levels are moved by its faces and by confinement, so the crystal's edges are carried into it instead, by the potential at the cores of the atoms in its middle. The ionisation energy runs from the valence top to the vacuum, and the electron affinity from the conduction bottom. Both depend on the face, through its dipole.

## The crystal

In r²SCAN+rVV10 on a 5×3×2 mesh, VASP printed the potential at each atom's core, and the levels at the k-points of the two edges:

```
 average (electrostatic) potential at core
       1-120.6601       2-120.7877       3-120.6000       4-120.5993       5-120.6000
       6-120.5993       7-121.0161       8-120.6601       9-120.5526      10-120.5526
      11-121.0178      12-120.8631      13-120.7172      14-120.3382      15-120.8568
      16-120.7920      17-120.8568      18-121.0161      19-120.7172      20-120.3382
      21-120.7920      22-120.6612      23-120.6612      24-121.0178      25-120.6086
      26-120.5545      27-120.3393      28-120.7173      29-120.7173      30-120.5545
      31-120.3393      32-120.6086      33-120.8631      34-120.7877      35-120.6076
      36-120.6076      37 -83.1663      38 -83.1663      39 -83.1741      40 -83.1741
      41-100.7069      42-100.7069      43-100.7117      44-100.7117      45 -38.8139
      46 -38.8139      47 -38.5386      48 -38.5386      49 -38.5394      50 -38.5394

 k-point     1 :       0.0000    0.0000    0.0000
  band No.  band energies     occupation 
    204      -1.8474      2.00000
    205      -1.7954      2.00000
    206      -1.7854      2.00000
    207       5.2803      0.00000
    208       6.0237      0.00000
    209       6.0492      0.00000
```

The highest filled level is −1.785 eV and the lowest empty one 5.280, on the crystal's own zero. The band structure of this state, which has more k-points and is given with its DFT results, found its top 0.000 eV above the mesh's, so at −1.785 eV, and a gap of 7.066.

## The (001) face

The slab has 50 atoms in 1 repeat of the crystal, and as cut is 15.6 Å thick. No thicker one was run in DFT.

This is VASP's electrostatic energy of an electron, averaged over planes, on the slab's own zero. Each pair is a height above the slab's middle in Å and the energy in eV.

```
−15.06 3.979; −14.56 3.979; −14.06 3.979; −13.56 3.979; −13.06 3.980; −12.56 3.980; −12.06 3.980; −11.56 3.981; −11.06 3.981; −10.56 3.981; −10.06 3.980; −9.56 3.977; −9.06 3.956; −8.56 3.807; −8.06 2.567; −7.56 −1.530; −7.06 −3.567; −6.56 −3.536; −6.06 −3.798; −5.56 −4.450; −5.06 −5.235; −4.56 −2.739; −4.06 −5.200; −3.56 −3.563; −3.06 −4.255; −2.56 −3.088; −2.06 −2.097; −1.56 −3.073; −1.06 −2.113; −0.56 −3.078; −0.06 −4.718; 0.44 −4.171; 0.94 −4.880; 1.44 −1.845; 1.94 −4.379; 2.44 −4.338; 2.94 −3.035; 3.44 −3.111; 3.94 −4.966; 4.44 −5.224; 4.94 −3.690; 5.44 −1.768; 5.94 −2.600; 6.44 −3.047; 6.94 −4.060; 7.44 −1.289; 7.94 0.669; 8.44 2.880; 8.94 3.246; 9.44 3.295; 9.94 3.302; 10.44 3.302; 10.94 3.301; 11.44 3.300; 11.94 3.299; 12.44 3.299; 12.94 3.298; 13.44 3.298; 13.94 3.297; 14.44 3.297; 14.94 3.297
```

The vacuum level, read 1.5 Å from the cell's edge, is 3.979 eV below the slab and 3.297 above it. It changes by 0.001 eV over the next 0.7 Å inward.

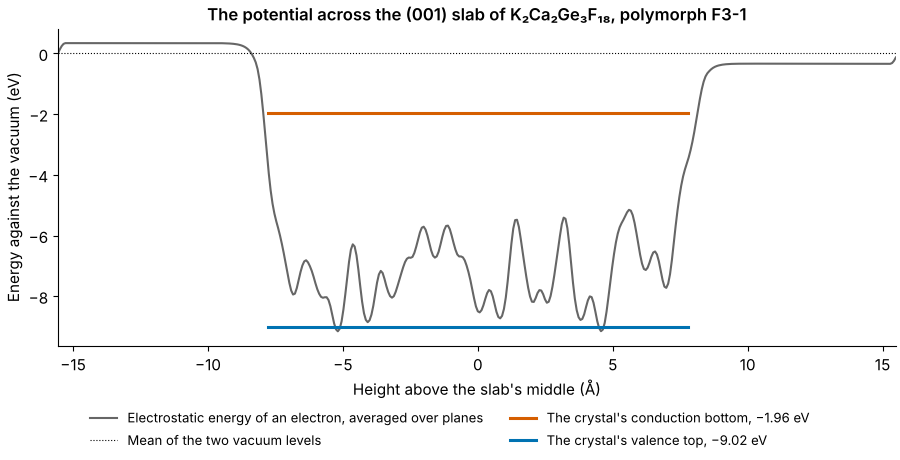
The potential across the (001) slab in r²SCAN+rVV10, with the crystal's band edges placed on it. The step at the cell's edge is the dipole correction.

VASP printed the potential at each atom's core, and the levels at the k-points of the slab's highest filled one and its lowest empty one:

```
 average (electrostatic) potential at core
       1-123.9543       2-123.1756       3-124.2716       4-124.6297       5-123.9323
       6-124.2811       7-124.1093       8-124.7409       9-124.1730      10-124.3946
      11-124.1331      12-124.6235      13-124.2817      14-124.4385      15-124.2357
      16-124.4020      17-124.4330      18-124.5874      19-124.2375      20-123.9362
      21-124.2328      22-124.2781      23-124.2845      24-124.1054      25-124.2275
      26-124.3453      27-124.2326      28-124.1879      29-123.9034      30-124.0381
      31-124.2999      32-124.0158      33-123.8828      34-123.4735      35-123.1963
      36-123.5382      37 -86.9171      38 -86.7338      39 -86.7055      40 -87.6984
      41-105.0721      42-104.4083      43-104.3346      44-104.1712      45 -41.8909
      46 -42.3480      47 -42.3674      48 -42.1506      49 -42.1475      50 -41.6505

 k-point     3 :       0.0000    0.5000    0.0000
  band No.  band energies     occupation 
    204      -5.0481      2.00000
    205      -5.0405      2.00000
    206      -4.8505      2.00000
    207       2.1827      0.00000
    208       2.2493      0.00000
    209       2.4439      0.00000

 k-point     1 :       0.0000    0.0000    0.0000
  band No.  band energies     occupation 
    204      -5.0494      2.00000
    205      -5.0385      2.00000
    206      -4.8507      2.00000
    207       1.7264      0.00000
    208       1.9654      0.00000
    209       2.4034      0.00000
```

The potential at each atom's core, in eV, is compared with that at the same site of the crystal. The atoms marked as inner give the shift between the two zeros, and the others show how far the face's influence reaches.

| Atom | Height (Å) | In the slab | In the crystal | Shift | Inner |
| --- | --- | --- | --- | --- | --- |
| F 1 | −7.62 | −123.954 | −120.599 | −3.355 |  |
| F 2 | −7.53 | −123.176 | −120.338 | −2.837 |  |
| F 3 | −6.98 | −124.272 | −120.608 | −3.664 |  |
| Ca 41 | −6.69 | −105.072 | −100.712 | −4.360 |  |
| Ge 45 | −6.42 | −41.891 | −38.539 | −3.352 |  |
| F 4 | −6.06 | −124.630 | −120.660 | −3.970 |  |
| F 5 | −5.76 | −123.932 | −120.717 | −3.215 |  |
| F 6 | −5.53 | −124.281 | −120.555 | −3.727 |  |
| F 7 | −5.29 | −124.109 | −120.553 | −3.557 |  |
| F 9 | −5.09 | −124.173 | −120.661 | −3.512 |  |
| F 8 | −5.00 | −124.741 | −120.717 | −4.024 |  |
| Ge 46 | −4.57 | −42.348 | −38.539 | −3.809 |  |
| F 10 | −4.14 | −124.395 | −120.609 | −3.786 |  |
| Ca 42 | −4.10 | −104.408 | −100.707 | −3.701 |  |
| F 11 | −3.54 | −124.133 | −120.339 | −3.794 |  |
| F 12 | −3.15 | −124.624 | −121.018 | −3.606 |  |
| F 13 | −3.15 | −124.282 | −120.600 | −3.682 |  |
| K 37 | −2.69 | −86.917 | −83.166 | −3.751 | yes |
| F 14 | −2.40 | −124.439 | −120.863 | −3.575 | yes |
| F 15 | −1.66 | −124.236 | −120.788 | −3.448 | yes |
| Ge 47 | −1.58 | −42.367 | −38.814 | −3.554 | yes |
| F 16 | −1.50 | −124.402 | −120.792 | −3.610 | yes |
| F 17 | −0.76 | −124.433 | −120.857 | −3.576 | yes |
| K 38 | −0.46 | −86.734 | −83.174 | −3.560 | yes |
| F 18 | 0.00 | −124.587 | −121.016 | −3.571 | yes |
| F 19 | 0.00 | −124.237 | −120.599 | −3.638 | yes |
| F 20 | 0.32 | −123.936 | −120.338 | −3.598 | yes |
| Ca 43 | 0.83 | −104.335 | −100.712 | −3.623 | yes |
| F 21 | 0.90 | −124.233 | −120.608 | −3.625 | yes |
| Ge 48 | 1.40 | −42.151 | −38.539 | −3.612 | yes |
| F 22 | 1.82 | −124.278 | −120.660 | −3.618 | yes |
| F 23 | 1.90 | −124.284 | −120.717 | −3.567 | yes |
| F 24 | 2.27 | −124.105 | −120.555 | −3.551 | yes |
| F 25 | 2.35 | −124.228 | −120.553 | −3.675 | yes |
| F 26 | 2.73 | −124.345 | −120.717 | −3.628 | yes |
| F 27 | 2.79 | −124.233 | −120.661 | −3.571 |  |
| Ge 49 | 3.22 | −42.148 | −38.539 | −3.608 |  |
| F 28 | 3.73 | −124.188 | −120.609 | −3.579 |  |
| Ca 44 | 3.81 | −104.171 | −100.707 | −3.464 |  |
| F 29 | 4.31 | −123.903 | −120.339 | −3.564 |  |
| F 31 | 4.63 | −124.300 | −120.600 | −3.700 |  |
| F 30 | 4.64 | −124.038 | −121.018 | −3.020 |  |
| K 39 | 4.94 | −86.706 | −83.166 | −3.539 |  |
| F 32 | 5.43 | −124.016 | −120.863 | −3.153 |  |
| F 33 | 6.18 | −123.883 | −120.788 | −3.095 |  |
| F 34 | 6.20 | −123.474 | −120.792 | −2.681 |  |
| Ge 50 | 6.31 | −41.651 | −38.814 | −2.837 |  |
| F 35 | 7.05 | −123.196 | −120.857 | −2.339 |  |
| K 40 | 7.08 | −87.698 | −83.174 | −4.524 |  |
| F 36 | 7.85 | −123.538 | −121.016 | −2.522 |  |

The 18 inner atoms' mean shift is −3.599 eV, with a scatter of 0.060 about a slope that, if it went on, would drop 0.03 eV from the middle to a side.

So the crystal's valence top lies at −1.785 + (−3.599) = −5.384 eV on the slab's zero. The ionisation energy is 3.638 − (−5.384) = 9.022 eV, as the mean of 9.36 below and 8.68 above. The electron affinity is that less the gap, 9.022 − 7.066 = 1.956 eV.

To test the mesh, the slab's starting geometry is run on 3×2×1 and on 4×3×1. The cores' potentials and the planar averages, on each in turn:

```
 average (electrostatic) potential at core
       1-123.9901       2-123.2039       3-124.2388       4-124.6297       5-123.9565
       6-124.3003       7-124.1333       8-124.7560       9-124.1650      10-124.3988
      11-124.1401      12-124.6137      13-124.2806      14-124.4228      15-124.2119
      16-124.3952      17-124.4233      18-124.5773      19-124.2258      20-123.9268
      21-124.2172      22-124.2707      23-124.2887      24-124.1016      25-124.1960
      26-124.3396      27-124.2173      28-124.1554      29-123.9033      30-124.0239
      31-124.2765      32-123.9838      33-123.8208      34-123.5249      35-123.2320
      36-123.5293      37 -86.9161      38 -86.7274      39 -86.7379      40 -87.6774
      41-105.0712      42-104.4179      43-104.3200      44-104.1713      45 -41.9141
      46 -42.3529      47 -42.3535      48 -42.1363      49 -42.1358      50 -41.6611

−14.06 3.974; −12.56 3.975; −11.06 3.977; −9.56 3.975; −8.06 2.412; −6.56 −3.485; −5.06 −5.160; −3.56 −3.547; −2.06 −2.087; −0.56 −3.068; 0.94 −4.871; 2.44 −4.327; 3.94 −4.873; 5.44 −2.004; 6.94 −4.117; 8.44 2.876; 9.94 3.307; 11.44 3.306; 12.94 3.304; 14.44 3.304

 average (electrostatic) potential at core
       1-123.9909       2-123.2050       3-124.2401       4-124.6331       5-123.9606
       6-124.3057       7-124.1370       8-124.7613       9-124.1697      10-124.4060
      11-124.1488      12-124.6225      13-124.2889      14-124.4320      15-124.2216
      16-124.4051      17-124.4333      18-124.5871      19-124.2357      20-123.9376
      21-124.2279      22-124.2808      23-124.2983      24-124.1114      25-124.2066
      26-124.3492      27-124.2271      28-124.1646      29-123.9124      30-124.0314
      31-124.2855      32-123.9908      33-123.8266      34-123.5307      35-123.2374
      36-123.5329      37 -86.9255      38 -86.7379      39 -86.7454      40 -87.6805
      41-105.0721      42-104.4250      43-104.3306      44-104.1812      45 -41.9153
      46 -42.3590      47 -42.3642      48 -42.1477      49 -42.1458      50 -41.6658

−14.06 3.985; −12.56 3.985; −11.06 3.985; −9.56 3.981; −8.06 2.415; −6.56 −3.486; −5.06 −5.165; −3.56 −3.555; −2.06 −2.096; −0.56 −3.078; 0.94 −4.881; 2.44 −4.337; 3.94 −4.882; 5.44 −2.010; 6.94 −4.120; 8.44 2.877; 9.94 3.310; 11.44 3.312; 12.94 3.312; 14.44 3.312
```

The vacuum level less the inner cores' mean is 3.639 − (−109.892) = 113.531 eV on the first, and 3.648 − (−109.902) = 113.550 on the second.

At each point of the relaxation the driver returned the mean vacuum level and the held cores' mean potential, in eV.

| Point | Vacuum | Cores | Difference |
| --- | --- | --- | --- |
| 1 | 3.639 | −109.892 | 113.531 |
| 2 | 3.638 | −109.903 | 113.541 |

For both energies the error in eV is 0.060 for the inner cores' scatter, 0.027 for the field inside, 0.010 for the last step of the relaxation and 0.019 for the mesh, which combine as √(0.060² + 0.027² + 0.010² + 0.019²) = 0.069. The slab's highest filled level lies 0.53 eV above the crystal's valence top. Within the atoms' spheres it is 99% F p, with 97% on the 32% of the atoms that lie within 2.5 Å of the outermost. The slab's lowest empty level lies 0.04 eV above the crystal's conduction bottom. Within the atoms' spheres it is 37% Ge s, 20% F p and 16% F s, with 23% on the 32% of the atoms that lie within 2.5 Å of the outermost.

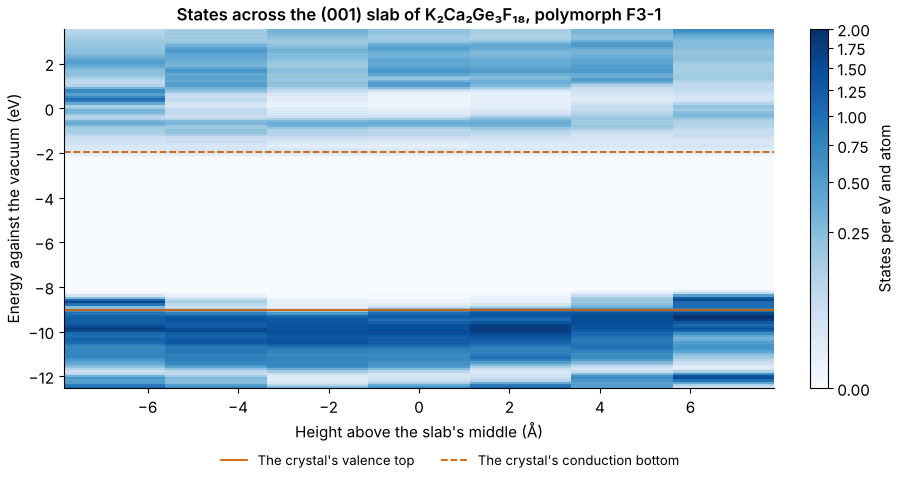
The density of states in slices across the (001) slab in r²SCAN+rVV10, counting only what lies within the atoms' spheres, with each atom shared between its two nearest slices. It comes from a 3×2×1 mesh with each level broadened by a Gaussian of 0.1 eV, so edges are blurred and a wide band can show false dips. The colour scale is stretched at its low end, so that faint states show.

These are the states per eV and atom near the edges, by slices of height in Å. Energies are in eV from the crystal's valence top.

| Energy | −7.8 to −5.6 | −5.6 to −3.4 | −3.4 to −1.1 | −1.1 to 1.1 | 1.1 to 3.4 | 3.4 to 5.6 | 5.6 to 7.8 |
| --- | --- | --- | --- | --- | --- | --- | --- |
| −2.47 | 0.340 | 0.622 | 0.752 | 0.598 | 0.264 | 0.136 | 0.023 |
| −2.27 | 0.562 | 0.827 | 0.741 | 0.700 | 0.803 | 0.502 | 0.098 |
| −2.07 | 0.761 | 0.810 | 0.694 | 0.679 | 0.936 | 0.676 | 0.195 |
| −1.87 | 0.759 | 0.919 | 0.793 | 0.769 | 0.801 | 0.785 | 0.441 |
| −1.67 | 0.701 | 0.876 | 0.961 | 0.962 | 0.855 | 0.950 | 0.589 |
| −1.47 | 1.078 | 1.306 | 1.374 | 1.264 | 1.138 | 0.894 | 0.488 |
| −1.27 | 1.094 | 1.238 | 1.337 | 1.252 | 1.325 | 0.946 | 0.313 |
| −1.07 | 1.104 | 1.272 | 1.429 | 1.457 | 1.577 | 1.129 | 0.675 |
| −0.87 | 1.754 | 1.550 | 1.357 | 1.412 | 1.774 | 1.381 | 1.362 |
| −0.67 | 1.347 | 1.210 | 1.416 | 1.436 | 1.659 | 1.426 | 1.066 |
| −0.47 | 1.209 | 1.347 | 1.258 | 1.013 | 1.089 | 1.475 | 1.722 |
| −0.27 | 1.141 | 1.190 | 1.046 | 1.281 | 1.356 | 1.532 | 1.917 |
| −0.07 | 0.643 | 0.421 | 0.187 | 0.631 | 0.993 | 1.008 | 0.992 |
| 0.13 | 0.250 | 0.039 | 0.005 | 0.060 | 0.132 | 0.361 | 1.022 |
| 0.33 | 1.602 | 0.152 | 0.005 | 0.001 | 0.007 | 0.177 | 1.097 |
| 0.53 | 0.257 | 0.025 | 0.001 | 0.000 | 0.003 | 0.158 | 1.255 |
| 0.73 | 0.001 | 0.000 | 0.000 | 0.000 | 0.000 | 0.009 | 0.075 |
| 0.93 | 0.000 | 0.000 | 0.000 | 0.000 | 0.000 | 0.000 | 0.000 |
| 5.73 | 0.000 | 0.000 | 0.000 | 0.000 | 0.000 | 0.000 | 0.000 |
| 5.93 | 0.000 | 0.000 | 0.000 | 0.000 | 0.000 | 0.000 | 0.000 |
| 6.13 | 0.000 | 0.000 | 0.000 | 0.000 | 0.000 | 0.000 | 0.000 |
| 6.33 | 0.000 | 0.000 | 0.000 | 0.000 | 0.000 | 0.000 | 0.000 |
| 6.53 | 0.000 | 0.000 | 0.000 | 0.000 | 0.000 | 0.000 | 0.000 |
| 6.73 | 0.000 | 0.000 | 0.000 | 0.000 | 0.000 | 0.000 | 0.000 |
| 6.93 | 0.003 | 0.005 | 0.005 | 0.004 | 0.003 | 0.002 | 0.002 |
| 7.13 | 0.018 | 0.025 | 0.024 | 0.018 | 0.016 | 0.012 | 0.010 |
| 7.33 | 0.022 | 0.022 | 0.007 | 0.006 | 0.015 | 0.019 | 0.027 |
| 7.53 | 0.042 | 0.050 | 0.029 | 0.016 | 0.021 | 0.019 | 0.019 |
| 7.73 | 0.047 | 0.060 | 0.069 | 0.053 | 0.042 | 0.028 | 0.046 |
| 7.93 | 0.132 | 0.214 | 0.105 | 0.091 | 0.092 | 0.051 | 0.054 |
| 8.13 | 0.150 | 0.177 | 0.199 | 0.156 | 0.205 | 0.155 | 0.084 |
| 8.33 | 0.363 | 0.284 | 0.355 | 0.368 | 0.375 | 0.176 | 0.112 |
| 8.53 | 0.127 | 0.112 | 0.132 | 0.170 | 0.263 | 0.188 | 0.170 |
| 8.73 | 0.167 | 0.052 | 0.019 | 0.020 | 0.063 | 0.132 | 0.284 |
| 8.93 | 0.310 | 0.075 | 0.014 | 0.006 | 0.013 | 0.061 | 0.168 |
| 9.13 | 0.118 | 0.014 | 0.002 | 0.001 | 0.008 | 0.067 | 0.212 |
| 9.33 | 0.866 | 0.058 | 0.007 | 0.002 | 0.004 | 0.014 | 0.034 |
| 9.53 | 0.710 | 0.049 | 0.008 | 0.002 | 0.004 | 0.016 | 0.024 |

## The hybrid's correction

A semilocal functional usually puts a crystal's filled levels too high and its gap too narrow. The effect of the hybrid HSE06 is found on a thin slab of 50 atoms cut on (001) and relaxed in PET-MAD, and on the crystal. Each is run in both functionals at one geometry, cutoff (500 eV) and mesh, so that those errors cancel. The slab gives the move of the valence top against the vacuum, and the crystal the change of the gap.

The thin slab in r²SCAN+rVV10, with its cycles, its levels at the two edges and its planar average:

```
       N       E                     dE             d eps       ncg     rms          rms(c)
DAV:   1    -0.419477871387E+03   -0.41948E+03   -0.90290E+00  1410   0.187E+01    0.326E+00
DAV:   2    -0.419528205314E+03   -0.50334E-01   -0.11393E+00  1650   0.529E+00    0.322E+00
DAV:   3    -0.419515455542E+03    0.12750E-01   -0.89925E-02  1815   0.127E+00    0.275E+00
DAV:   4    -0.419493934593E+03    0.21521E-01   -0.20705E-02  1650   0.760E-01    0.224E+00
DAV:   5    -0.419474084496E+03    0.19850E-01   -0.11588E-01  1545   0.169E+00    0.108E+00
DAV:   6    -0.419474602400E+03   -0.51790E-03   -0.16416E-02  1680   0.648E-01    0.754E-01
DAV:   7    -0.419474379545E+03    0.22286E-03   -0.14005E-03  1740   0.212E-01    0.499E-01
DAV:   8    -0.419474214822E+03    0.16472E-03   -0.34719E-04  1875   0.145E-01    0.245E-01
DAV:   9    -0.419474061792E+03    0.15303E-03   -0.26662E-04  1680   0.184E-01    0.921E-02
DAV:  10    -0.419474072838E+03   -0.11046E-04   -0.27529E-04  1590   0.865E-02    0.526E-02
DAV:  11    -0.419473989080E+03    0.83758E-04   -0.11177E-05   795   0.287E-02    0.445E-02
DAV:  12    -0.419473927744E+03    0.61336E-04   -0.13197E-05   825   0.948E-02    0.246E-02
DAV:  13    -0.419473894191E+03    0.33552E-04   -0.12327E-04  1320   0.140E-01    0.264E-02
DAV:  14    -0.419473935827E+03   -0.41636E-04   -0.99601E-05  1245   0.487E-02    0.247E-02
DAV:  15    -0.419473989305E+03   -0.53477E-04   -0.73135E-06   795   0.395E-02    0.213E-02
DAV:  16    -0.419473960990E+03    0.28315E-04   -0.17920E-05   825   0.913E-02    0.144E-02
DAV:  17    -0.419473971500E+03   -0.10510E-04   -0.10643E-04  1275   0.617E-02
   1 F= -.41947397E+03 E0= -.41947397E+03  d E =-.116476E-40

 k-point     1 :       0.0000    0.0000    0.0000
  band No.  band energies     occupation 
    204      -5.0768      2.00000
    205      -5.0555      2.00000
    206      -4.8806      2.00000
    207       1.7278      0.00000
    208       1.9617      0.00000
    209       2.4075      0.00000

−15.06 3.993; −14.56 3.993; −14.06 3.992; −13.56 3.991; −13.06 3.990; −12.56 3.989; −12.06 3.988; −11.56 3.987; −11.06 3.986; −10.56 3.985; −10.06 3.983; −9.56 3.979; −9.06 3.957; −8.56 3.795; −8.06 2.413; −7.56 −1.576; −7.06 −3.597; −6.56 −3.487; −6.06 −3.857; −5.56 −4.463; −5.06 −5.163; −4.56 −2.714; −4.06 −5.198; −3.56 −3.552; −3.06 −4.244; −2.56 −3.074; −2.06 −2.092; −1.56 −3.069; −1.06 −2.107; −0.56 −3.073; −0.06 −4.713; 0.44 −4.167; 0.94 −4.876; 1.44 −1.842; 1.94 −4.375; 2.44 −4.332; 2.94 −3.023; 3.44 −3.069; 3.94 −4.877; 4.44 −4.926; 4.94 −3.710; 5.44 −2.008; 5.94 −2.633; 6.44 −3.190; 6.94 −4.121; 7.44 −1.292; 7.94 0.662; 8.44 2.872; 8.94 3.246; 9.44 3.296; 9.94 3.302; 10.44 3.302; 10.94 3.302; 11.44 3.301; 11.94 3.301; 12.44 3.302; 12.94 3.302; 13.44 3.303; 13.94 3.303; 14.44 3.304; 14.94 3.304
```

The crystal in r²SCAN+rVV10:

```
       N       E                     dE             d eps       ncg     rms          rms(c)
DAV:   1    -0.422680794461E+03   -0.42268E+03   -0.90870E+00  2745   0.184E+01    0.395E+00
DAV:   2    -0.422588810156E+03    0.91984E-01   -0.85742E-01  3405   0.530E+00    0.243E+00
DAV:   3    -0.422576259843E+03    0.12550E-01   -0.25844E-01  3330   0.241E+00    0.124E+00
DAV:   4    -0.422577419894E+03   -0.11601E-02   -0.71251E-02  3660   0.144E+00    0.497E-01
DAV:   5    -0.422576532157E+03    0.88774E-03   -0.45597E-03  3720   0.621E-01    0.194E-01
DAV:   6    -0.422576909231E+03   -0.37707E-03   -0.21327E-03  3570   0.216E-01    0.139E-01
DAV:   7    -0.422577116127E+03   -0.20690E-03   -0.13777E-04  2490   0.585E-02    0.579E-02
DAV:   8    -0.422577029791E+03    0.86336E-04   -0.85563E-05  2190   0.405E-02    0.432E-02
DAV:   9    -0.422576986422E+03    0.43369E-04   -0.17179E-05  1515   0.228E-02    0.268E-02
DAV:  10    -0.422576974537E+03    0.11886E-04   -0.13618E-05  1440   0.307E-02
   1 F= -.42257697E+03 E0= -.42257697E+03  d E =-.375628E-19

 k-point     1 :       0.0000    0.0000    0.0000
  band No.  band energies     occupation 
    204      -1.8460      2.00000
    205      -1.7946      2.00000
    206      -1.7845      2.00000
    207       5.2841      0.00000
    208       6.0242      0.00000
    209       6.0515      0.00000
```

The thin slab in HSE06, with its cycles, its levels at the two edges and its planar average:

```
       N       E                     dE             d eps       ncg     rms          rms(c)
DAV:   1    -0.346915659548E+03   -0.34692E+03   -0.97838E+00  1680   0.233E+01    0.495E+00
DAV:   2    -0.347063563280E+03   -0.14790E+00   -0.12609E+00  1710   0.542E+00    0.268E+00
DAV:   3    -0.346970988650E+03    0.92575E-01   -0.13331E-01  1800   0.175E+00    0.167E+00
DAV:   4    -0.346935217299E+03    0.35771E-01   -0.91978E-02  1650   0.114E+00    0.845E-01
DAV:   5    -0.346930233774E+03    0.49835E-02   -0.21611E-02  1650   0.897E-01    0.241E-01
DAV:   6    -0.346930427535E+03   -0.19376E-03   -0.24279E-03  1800   0.262E-01    0.123E-01
DAV:   7    -0.346930412264E+03    0.15271E-04   -0.40679E-04  1920   0.102E-01    0.751E-02
DAV:   8    -0.346930481350E+03   -0.69086E-04   -0.20727E-04  1590   0.617E-02    0.423E-02
DAV:   9    -0.346930491573E+03   -0.10223E-04   -0.18407E-04  1890   0.761E-02    0.211E-02
DAV:  10    -0.346930542238E+03   -0.50665E-04   -0.34298E-05  1590   0.276E-02    0.219E-02
DAV:  11    -0.346930564501E+03   -0.22263E-04   -0.26194E-05  1320   0.274E-02    0.943E-03
DAV:  12    -0.346930610500E+03   -0.45999E-04   -0.52562E-06   870   0.119E-02    0.654E-03
DAV:  13    -0.346930671522E+03   -0.61023E-04   -0.47234E-06   960   0.140E-02    0.494E-03
DAV:  14    -0.346930686493E+03   -0.14970E-04   -0.27901E-06  1020   0.696E-03    0.401E-03
DAV:  15    -0.346930697328E+03   -0.10835E-04   -0.10165E-06   900   0.579E-03    0.311E-03
DAV:  16    -0.346930731313E+03   -0.33985E-04   -0.18828E-06   900   0.103E-02    0.140E-03
DAV:  17    -0.346930739640E+03   -0.83270E-05   -0.24134E-06   990   0.605E-03    0.166E-03
DAV:  18    -0.346930742074E+03   -0.24341E-05   -0.10671E-06   960   0.537E-03
   1 F= -.34693074E+03 E0= -.34693074E+03  d E =-.196612E-11

 k-point     1 :       0.0000    0.0000    0.0000
  band No.  band energies     occupation 
    204      -6.2589      2.00000
    205      -6.2365      2.00000
    206      -6.0435      2.00000
    207       1.8725      0.00000
    208       2.0172      0.00000
    209       2.5415      0.00000

−15.06 3.997; −14.56 3.997; −14.06 3.997; −13.56 3.997; −13.06 3.997; −12.56 3.997; −12.06 3.997; −11.56 3.996; −11.06 3.996; −10.56 3.995; −10.06 3.994; −9.56 3.990; −9.06 3.968; −8.56 3.805; −8.06 2.422; −7.56 −1.576; −7.06 −3.605; −6.56 −3.499; −6.06 −3.872; −5.56 −4.474; −5.06 −5.181; −4.56 −2.744; −4.06 −5.234; −3.56 −3.585; −3.06 −4.269; −2.56 −3.093; −2.06 −2.115; −1.56 −3.095; −1.06 −2.130; −0.56 −3.089; −0.06 −4.734; 0.44 −4.195; 0.94 −4.910; 1.44 −1.871; 1.94 −4.393; 2.44 −4.345; 2.94 −3.047; 3.44 −3.102; 3.94 −4.906; 4.44 −4.947; 4.94 −3.717; 5.44 −2.015; 5.94 −2.637; 6.44 −3.186; 6.94 −4.108; 7.44 −1.278; 7.94 0.677; 8.44 2.892; 8.94 3.268; 9.44 3.320; 9.94 3.328; 10.44 3.329; 10.94 3.330; 11.44 3.330; 11.94 3.330; 12.44 3.330; 12.94 3.330; 13.44 3.330; 13.94 3.330; 14.44 3.330; 14.94 3.330
```

The crystal in HSE06:

```
       N       E                     dE             d eps       ncg     rms          rms(c)
DAV:   1    -0.348981173707E+03   -0.34898E+03   -0.91551E+00  2980   0.233E+01    0.518E+00
DAV:   2    -0.349127943969E+03   -0.14677E+00   -0.13056E+00  3180   0.593E+00    0.290E+00
DAV:   3    -0.349024753736E+03    0.10319E+00   -0.21360E-01  3440   0.227E+00    0.145E+00
DAV:   4    -0.349006227999E+03    0.18526E-01   -0.59205E-02  3380   0.885E-01    0.941E-01
DAV:   5    -0.349000399931E+03    0.58281E-02   -0.24529E-02  2780   0.110E+00    0.242E-01
DAV:   6    -0.349000004110E+03    0.39582E-03   -0.33437E-03  3520   0.418E-01    0.153E-01
DAV:   7    -0.349000066245E+03   -0.62135E-04   -0.15371E-03  3800   0.149E-01    0.127E-01
DAV:   8    -0.349000088361E+03   -0.22116E-04   -0.22241E-04  3720   0.733E-02    0.691E-02
DAV:   9    -0.349000038742E+03    0.49619E-04   -0.22781E-04  3260   0.911E-02    0.209E-02
DAV:  10    -0.349000049502E+03   -0.10760E-04   -0.64563E-05  3400   0.371E-02    0.232E-02
DAV:  11    -0.349000041922E+03    0.75806E-05   -0.20120E-05  2160   0.302E-02    0.716E-03
DAV:  12    -0.349000042376E+03   -0.45396E-06   -0.58064E-06  1620   0.117E-02
   1 F= -.34900004E+03 E0= -.34900004E+03  d E =-.847888E-31

 k-point     1 :       0.0000    0.0000    0.0000
  band No.  band energies     occupation 
    204      -2.9770      2.00000
    205      -2.9295      2.00000
    206      -2.9201      2.00000
    207       5.7161      0.00000
    208       6.5079      0.00000
    209       6.5236      0.00000
```

| eV | r²SCAN+rVV10 | HSE06 |
| --- | --- | --- |
| Slab (2×1×1): vacuum level | 3.647 | 3.663 |
| Slab: highest filled level | −4.881 | −6.043 |
| Slab: their difference | 8.528 | 9.706 |
| Crystal (3×2×1): highest filled level | −1.784 | −2.920 |
| Crystal: lowest empty level | 5.284 | 5.716 |
| Crystal: gap on that mesh | 7.068 | 8.636 |

HSE06 changes the ionisation energy by 9.706 − 8.528 = +1.178 eV, and the gap by +1.568 eV, to 8.63. The electron affinity therefore changes by −0.390 eV. These changes are applied to every face, which assumes that the thin slab's levels respond as the crystal's do. As a test, the thin slab's own gap goes from 6.609 to 7.916 eV, a change that differs from the crystal's by 0.261 eV. That is taken as the error of the shift, though it tests the gap and not the valence top alone.

## The alignment

| Face | Ionisation energy, r²SCAN+rVV10 (eV) | Electron affinity (eV) | Ionisation energy, shifted by HSE06 (eV) | Electron affinity (eV) |
| --- | --- | --- | --- | --- |
| (001) | 9.02 | 1.96 | 10.20 | 1.57 |

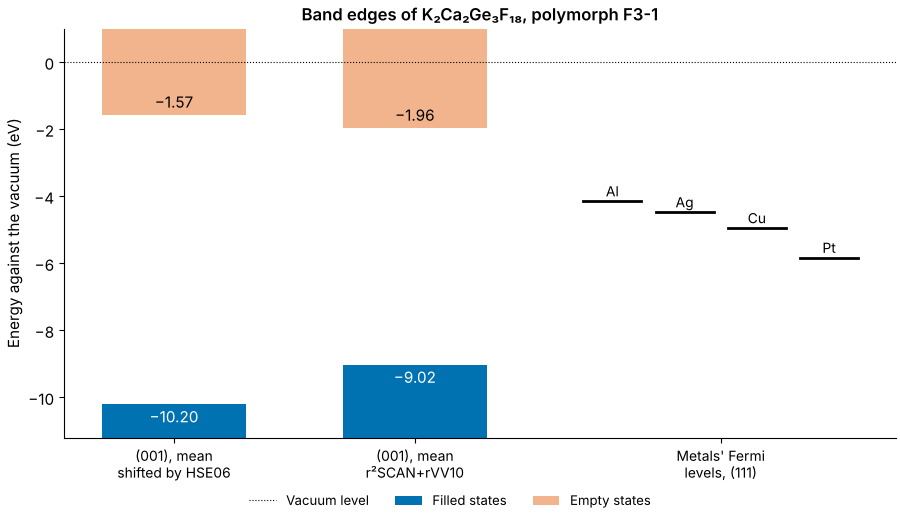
The band edges against the vacuum, face by face, beside the Fermi levels of metals as calculated in r²SCAN+rVV10. A mean is that of a slab's two unlike sides.

In r²SCAN+rVV10 the (001) slab has a filled level 0.53 eV above the valence top, with 97% of it on the outer 30% of the atoms.

By the Schottky–Mott rule a metal of work function Φ has a barrier of Φ less the affinity for electrons, and of the ionisation energy less Φ for holes. A negative barrier means that carriers spill in. Real interfaces have states of their own, which draw the barriers toward a common value. The metals' work functions come from (111) slabs, calculated in r²SCAN+rVV10 by the same method. For each, the Fermi level and the planar average were:

```
Al, 9 layers, 20×20×1 mesh

 E-fermi :   4.0038     XC(G=0):  -7.6679     alpha+bet : -9.9940

−14.64 8.146; −13.14 8.146; −11.64 8.032; −10.14 3.371; −8.64 −3.695; −7.14 −11.490; −5.64 3.044; −4.14 −6.661; −2.64 −9.401; −1.14 3.188; 0.36 −9.142; 1.86 −6.858; 3.36 3.047; 4.86 −11.383; 6.36 −4.547; 7.86 2.814; 9.36 −13.411; 10.86 7.278; 12.36 8.130; 13.86 8.147; 15.36 8.145
```

So Al has 8.146 − (4.004) = 4.14 eV.

```
Ag, 9 layers, 20×20×1 mesh

 E-fermi :   3.0705     XC(G=0):  -8.9833     alpha+bet : -6.3007

−15.12 7.538; −13.62 7.537; −12.12 7.489; −10.62 5.384; −9.12 −10.134; −7.62 −4.396; −6.12 2.654; −4.62 −13.264; −3.12 0.235; −1.62 −0.237; −0.12 −13.071; 1.38 2.918; 2.88 −5.026; 4.38 −9.917; 5.88 3.656; 7.38 −9.875; 8.88 −4.741; 10.38 3.585; 11.88 7.450; 13.38 7.536; 14.88 7.538
```

So Ag has 7.538 − (3.070) = 4.47 eV.

```
Cu, 10 layers, 22×22×1 mesh

 E-fermi :   1.7365     XC(G=0):  -9.4817     alpha+bet : -7.3724

−14.81 6.679; −13.31 6.674; −11.81 6.627; −10.31 4.255; −8.81 −5.879; −7.31 −8.695; −5.81 −1.137; −4.31 0.255; −2.81 −7.567; −1.31 −7.301; 0.19 0.661; 1.69 −1.623; 3.19 −9.003; 4.69 −5.147; 6.19 1.355; 7.69 −3.765; 9.19 −9.046; 10.69 5.743; 12.19 6.656; 13.69 6.675; 15.19 6.680
```

So Cu has 6.679 − (1.736) = 4.94 eV.

```
Pt, 9 layers, 20×20×1 mesh

 E-fermi :   4.3449     XC(G=0): -10.1580     alpha+bet : -9.2344

−14.69 10.172; −13.19 10.170; −11.69 10.127; −10.19 6.765; −8.69 −10.223; −7.19 −10.721; −5.69 3.965; −4.19 −12.144; −2.69 −10.215; −1.19 3.995; 0.31 −12.902; 1.81 −9.117; 3.31 3.831; 4.81 −13.684; 6.31 −8.427; 7.81 4.113; 9.31 −14.334; 10.81 9.616; 12.31 10.164; 13.81 10.171; 15.31 10.172
```

So Pt has 10.172 − (4.345) = 5.83 eV.

The barriers are those on (001), as the mean of its two sides, in the HSE06-shifted levels, whose ionisation energy is 10.20 eV and affinity 1.57 eV.

| Metal | Φ on (111) (eV) | Barrier for electrons (eV) | Barrier for holes (eV) |
| --- | --- | --- | --- |
| Al | 4.14 | 2.58 | 6.06 |
| Ag | 4.47 | 2.90 | 5.73 |
| Cu | 4.94 | 3.38 | 5.26 |
| Pt | 5.83 | 4.26 | 4.37 |

## Wall times

VASP, r²SCAN+rVV10: the crystal of 50 atoms on a 5×3×2 mesh took 13 minutes on a machine with 16 CPU cores. VASP, HSE06 and r²SCAN+rVV10 together: the crystal of 50 atoms on a 3×2×1 mesh took 33 minutes on a machine with 60 CPU cores. VASP, HSE06 and r²SCAN+rVV10 together: the thin slab of 50 atoms on a 2×1×1 mesh took 12 minutes on a machine with 60 CPU cores.

## Result

On (001), the lowest of the faces that give band edges in DFT, the ionisation energy is 10.20 ± 0.27 eV and the electron affinity 1.57 ± 0.27 eV in the HSE06-shifted levels, with a gap of 8.63 eV. These are the means of its two unlike sides. The error in eV is 0.060 for the inner cores' scatter, 0.027 for the field inside, 0.010 for the last step of the relaxation, 0.019 for the mesh and 0.261 for the hybrid's shift, which combine as √(0.060² + 0.027² + 0.010² + 0.019² + 0.261²) = 0.270, and leaves out the functional's own. In r²SCAN+rVV10 they are 9.02 and 1.96 eV, which shows how much the functional matters.

By the Schottky–Mott rule, which ignores the interface's own states, the barrier for electrons from Al is 2.58 eV, and that for holes from Pt is 4.37 eV. Water's redox levels weren't simulated, so nothing is claimed about splitting it.

## Limits

The faces are clean and in vacuum. Water, adsorbates or another termination add dipoles, which would move these levels. Spin–orbit coupling is left out, and would move an edge that lies on a heavy element.
